# The orderings of Mg5Zn8Sn5O4F28 on framework F1

The nominal charges in Mg5Zn8Sn5O4F28 are Mg +2, Zn +2, Sn +2, O -2 and F -1. This lists ways in which its elements can be arranged on one framework, each relaxed, atoms and cell together. These energies come from a learned interatomic potential, not from DFT, and are for static structures at zero pressure.

Framework F1 was taken from state S1. In its cell of 50 atoms, Mg and Sn share sites, which gives 252 arrangements. With the shared sites taken as alike it has space group P1, and 1 symmetry operations map the cell on itself. Symmetry leaves 252 distinct ones, and all were relaxed. In 56 the atoms left the framework as they relaxed.

The mean cell, in Å and degrees: a 6.583, b 10.066, c 10.724, α 69.3, β 90.3, γ 81.7
Its other atoms, in fractional coordinates:
Zn 0.940 0.001 0.334
Zn 0.403 0.346 0.858
Zn 0.642 0.642 0.758
Zn 0.683 0.663 0.139
Zn 0.429 0.966 0.475
Zn 0.916 0.357 0.726
Zn 0.862 0.378 0.373
Zn 0.592 0.641 0.440
O 0.788 0.587 0.328
O 0.400 0.549 0.819
O 0.339 0.561 0.479
O 0.191 0.398 0.706
F 0.836 0.501 0.110
F 0.862 0.487 0.863
F 0.604 0.325 0.391
F 0.200 0.399 0.053
F 0.381 0.131 0.296
F 0.422 0.137 0.952
F 0.756 0.013 0.173
F 0.921 0.216 0.270
F 0.844 0.792 0.717
F 0.421 0.573 0.127
F 0.589 0.326 0.066
F 0.172 0.945 0.871
F 0.509 0.859 0.075
F 0.456 0.764 0.590
F 0.952 0.203 0.914
F 0.507 0.754 0.892
F 0.161 0.415 0.341
F 0.764 0.563 0.611
F 0.746 0.986 0.854
F 0.717 0.007 0.463
F 0.492 0.019 0.658
F 0.621 0.314 0.732
F 0.944 0.759 0.106
F 0.978 0.785 0.408
F 0.954 0.287 0.558
F 0.498 0.850 0.340
F 0.133 0.989 0.486
F 0.153 0.974 0.180
The shared sites:
1 0.838 0.004 0.653
2 0.405 0.343 0.226
3 0.892 0.333 0.053
4 0.241 0.630 0.942
5 0.449 0.016 0.161
6 0.456 0.963 0.864
7 0.348 0.342 0.561
8 0.080 0.658 0.310
9 0.195 0.623 0.629
10 0.964 0.992 0.005

Each line gives the elements on the shared sites in that order, the space group before relaxing if it isn't P1, the number of arrangements that symmetry makes the same as this one, the relaxed volume in Å³/atom, and the energy in meV per atom above the lowest state of Mg5Zn8Sn5O4F28 that the search found. These are the 100 lowest of the 252, in no order.

Sn Mg Sn Sn Mg Sn Sn Mg Mg Mg, ×1, 12.81, +51.9
Sn Mg Mg Sn Mg Sn Mg Sn Mg Sn, ×1, 12.44, +55.7
Mg Mg Mg Sn Sn Mg Mg Sn Sn Sn, ×1, 12.57, +50.9
Sn Mg Mg Mg Mg Sn Sn Mg Sn Sn, ×1, 13.16, +46.0
Mg Mg Sn Sn Mg Mg Mg Sn Sn Sn, ×1, 12.80, +43.0
Sn Mg Sn Mg Mg Sn Mg Sn Sn Mg, ×1, 12.89, +52.9
Sn Mg Mg Sn Sn Sn Sn Mg Mg Mg, ×1, 12.86, +62.1
Mg Sn Sn Mg Sn Mg Mg Sn Sn Mg, ×1, 13.16, +55.7, left the framework
Mg Sn Mg Sn Mg Mg Sn Sn Sn Mg, ×1, 13.01, +25.4
Mg Sn Mg Mg Sn Mg Sn Sn Mg Sn, ×1, 13.32, +58.0, left the framework
Mg Sn Mg Sn Sn Mg Mg Mg Sn Sn, ×1, 12.94, +62.1, left the framework
Mg Mg Sn Sn Sn Mg Sn Sn Mg Mg, ×1, 13.07, +62.6
Sn Mg Mg Sn Mg Sn Mg Mg Sn Sn, ×1, 12.60, +54.1
Mg Mg Sn Mg Mg Mg Sn Sn Sn Sn, ×1, 12.52, +53.3
Mg Mg Mg Mg Sn Mg Sn Sn Sn Sn, ×1, 12.81, +52.1
Sn Mg Mg Mg Mg Sn Sn Sn Mg Sn, ×1, 13.12, +54.6
Mg Mg Sn Sn Mg Sn Mg Sn Mg Sn, ×1, 12.66, +52.4
Sn Mg Mg Sn Sn Mg Sn Mg Sn Mg, ×1, 12.81, +41.9
Sn Mg Sn Sn Mg Mg Sn Mg Sn Mg, ×1, 12.96, +35.1
Sn Mg Mg Sn Mg Mg Mg Sn Sn Sn, ×1, 12.77, +51.8
Mg Mg Mg Sn Sn Sn Mg Sn Mg Sn, ×1, 13.10, +59.9, left the framework
Sn Sn Sn Mg Mg Mg Mg Sn Sn Mg, ×1, 13.52, +59.2, left the framework
Mg Sn Mg Sn Mg Sn Sn Mg Sn Mg, ×1, 13.32, +56.0
Sn Sn Mg Sn Mg Mg Mg Mg Sn Sn, ×1, 13.01, +59.7
Mg Sn Mg Sn Mg Sn Sn Sn Mg Mg, ×1, 12.77, +58.1
Sn Sn Mg Mg Mg Mg Sn Sn Mg Sn, ×1, 13.30, +58.5
Sn Mg Mg Mg Mg Mg Sn Sn Sn Sn, ×1, 12.83, +39.5
Mg Mg Sn Sn Mg Sn Mg Mg Sn Sn, ×1, 12.74, +56.2
Mg Mg Mg Sn Mg Sn Sn Sn Sn Mg, ×1, 12.48, +22.9
Sn Mg Mg Sn Sn Mg Sn Sn Mg Mg, ×1, 12.85, +50.6
Sn Mg Sn Sn Mg Mg Sn Sn Mg Mg, ×1, 12.83, +51.2
Mg Sn Mg Sn Mg Sn Sn Mg Mg Sn, ×1, 13.65, +55.0, left the framework
Mg Sn Mg Mg Mg Sn Mg Sn Sn Sn, ×1, 12.93, +56.6
Sn Sn Mg Sn Mg Mg Mg Sn Sn Mg, ×1, 12.76, +32.0
Mg Mg Mg Sn Sn Sn Mg Sn Sn Mg, ×1, 12.70, +62.0
Mg Mg Mg Sn Mg Sn Sn Mg Sn Sn, ×1, 12.96, +39.0
Mg Mg Sn Mg Mg Sn Sn Sn Sn Mg, ×1, 13.78, +49.2, left the framework
Mg Mg Mg Sn Mg Sn Sn Sn Mg Sn, ×1, 12.62, +34.4
Mg Mg Mg Mg Sn Sn Sn Sn Sn Mg, ×1, 13.24, +58.5, left the framework
Sn Sn Mg Mg Mg Mg Sn Sn Sn Mg, ×1, 13.03, +35.2
Mg Sn Mg Sn Sn Mg Mg Sn Sn Mg, ×1, 12.98, +45.7
Sn Sn Mg Mg Mg Sn Sn Mg Sn Mg, ×1, 13.24, +57.1
Mg Sn Sn Sn Mg Mg Mg Sn Sn Mg, ×1, 13.08, +48.9
Mg Sn Mg Sn Mg Mg Sn Mg Sn Sn, ×1, 13.66, +52.3
Mg Mg Sn Mg Sn Mg Mg Sn Sn Sn, ×1, 13.04, +55.3, left the framework
Sn Mg Mg Sn Mg Sn Mg Sn Sn Mg, ×1, 12.77, +32.3
Mg Mg Mg Sn Mg Mg Sn Sn Sn Sn, ×1, 12.70, +31.6
Sn Mg Mg Mg Mg Sn Sn Sn Sn Mg, ×1, 13.09, +28.3
Sn Sn Mg Sn Mg Sn Mg Mg Sn Mg, ×1, 12.79, +56.5
Mg Sn Mg Mg Sn Mg Sn Sn Sn Mg, ×1, 13.07, +54.1, left the framework
Mg Sn Mg Sn Mg Mg Sn Sn Mg Sn, ×1, 13.24, +60.2
Sn Mg Sn Mg Mg Mg Sn Sn Sn Mg, ×1, 13.48, +39.7, left the framework
Sn Mg Mg Mg Sn Mg Sn Sn Sn Mg, ×1, 13.56, +49.0, left the framework
Sn Mg Mg Sn Mg Mg Sn Sn Mg Sn, ×1, 12.81, +37.0
Mg Sn Mg Mg Mg Sn Sn Sn Sn Mg, ×1, 13.37, +50.3
Sn Sn Mg Mg Sn Mg Sn Sn Mg Mg, ×1, 13.23, +61.9
Sn Sn Sn Sn Mg Mg Mg Mg Sn Mg, ×1, 12.94, +56.7
Sn Sn Mg Mg Sn Mg Sn Mg Sn Mg, ×1, 13.72, +59.7
Mg Sn Mg Sn Mg Sn Mg Sn Sn Mg, ×1, 12.80, +53.8
Sn Sn Sn Mg Mg Mg Sn Mg Sn Mg, ×1, 12.82, +54.7
Mg Mg Sn Sn Mg Sn Sn Mg Mg Sn, ×1, 12.99, +61.4
Mg Mg Mg Mg Sn Sn Mg Sn Sn Sn, ×1, 12.98, +57.6, left the framework
Sn Mg Mg Sn Sn Mg Mg Sn Sn Mg, ×1, 12.88, +53.5
Sn Mg Sn Sn Mg Mg Mg Sn Sn Mg, ×1, 12.92, +47.5
Mg Mg Sn Mg Mg Sn Mg Sn Sn Sn, ×1, 12.75, +52.8
Sn Mg Mg Sn Mg Mg Sn Mg Sn Sn, ×1, 12.88, +39.2
Sn Mg Sn Sn Mg Sn Mg Mg Sn Mg, ×1, 12.73, +47.0
Mg Mg Mg Sn Sn Mg Sn Sn Mg Sn, ×1, 13.08, +57.9
Mg Mg Sn Sn Mg Mg Sn Sn Mg Sn, ×1, 13.02, +49.0, left the framework
Sn Mg Sn Mg Mg Sn Sn Sn Mg Mg, ×1, 13.05, +60.2
Mg Sn Mg Mg Sn Mg Mg Sn Sn Sn, ×1, 13.17, +61.4, left the framework
Mg Mg Sn Sn Sn Mg Mg Sn Sn Mg, ×1, 12.85, +53.5
Sn Mg Mg Sn Mg Sn Sn Mg Mg Sn, ×1, 12.79, +48.6
Mg Mg Mg Sn Sn Mg Sn Mg Sn Sn, ×1, 12.84, +56.7
Sn Mg Mg Mg Mg Sn Mg Sn Sn Sn, ×1, 12.69, +49.2
Sn Mg Sn Mg Mg Sn Sn Mg Sn Mg, ×1, 12.93, +44.6
Mg Sn Mg Mg Mg Mg Sn Sn Sn Sn, ×1, 13.55, +54.9
Mg Sn Mg Sn Sn Mg Sn Sn Mg Mg, ×1, 13.35, +58.3
Mg Mg Sn Mg Sn Mg Sn Sn Mg Sn, ×1, 13.03, +57.2
Mg Mg Sn Sn Mg Mg Sn Sn Sn Mg, ×1, 12.91, +40.2
Mg Mg Mg Sn Sn Mg Sn Sn Sn Mg, ×1, 12.88, +39.2
Sn Mg Mg Sn Mg Sn Sn Sn Mg Mg, ×1, 12.95, +35.4
Mg Mg Sn Sn Sn Mg Mg Mg Sn Sn, ×1, 13.17, +54.4, left the framework
Sn Mg Mg Sn Mg Sn Sn Mg Sn Mg, ×1, 12.94, +27.5
Mg Mg Sn Sn Sn Mg Mg Sn Mg Sn, ×1, 13.06, +50.1, left the framework
Sn Sn Mg Sn Mg Sn Sn Mg Mg Mg, ×1, 13.16, +56.5
Mg Sn Mg Sn Sn Mg Sn Mg Sn Mg, ×1, 13.05, +49.7
Sn Sn Mg Mg Mg Sn Mg Sn Sn Mg, ×1, 12.93, +49.9
Mg Sn Mg Sn Mg Mg Mg Sn Sn Sn, ×1, 12.62, +45.0
Sn Sn Mg Sn Mg Mg Sn Sn Mg Mg, ×1, 13.17, +39.1
Mg Mg Mg Sn Sn Sn Sn Sn Mg Mg, ×1, 12.63, +52.6
Sn Mg Mg Sn Mg Mg Sn Sn Sn Mg, ×1, 12.81, 0.0
Mg Mg Mg Mg Mg Sn Sn Sn Sn Sn, ×1, 13.45, +40.4
Sn Mg Sn Mg Mg Mg Sn Sn Mg Sn, ×1, 12.75, +58.4
Mg Mg Sn Sn Mg Sn Sn Sn Mg Mg, ×1, 12.78, +60.1
Mg Mg Mg Sn Mg Sn Mg Sn Sn Sn, ×1, 12.51, +31.9
Mg Mg Sn Sn Mg Sn Sn Mg Sn Mg, ×1, 13.19, +59.0
Mg Sn Mg Mg Sn Sn Mg Sn Sn Mg, ×1, 12.98, +58.7, left the framework
Mg Sn Mg Sn Mg Sn Mg Sn Mg Sn, ×1, 12.67, +62.8
Sn Sn Mg Sn Mg Mg Sn Mg Sn Mg, ×1, 13.26, +32.6

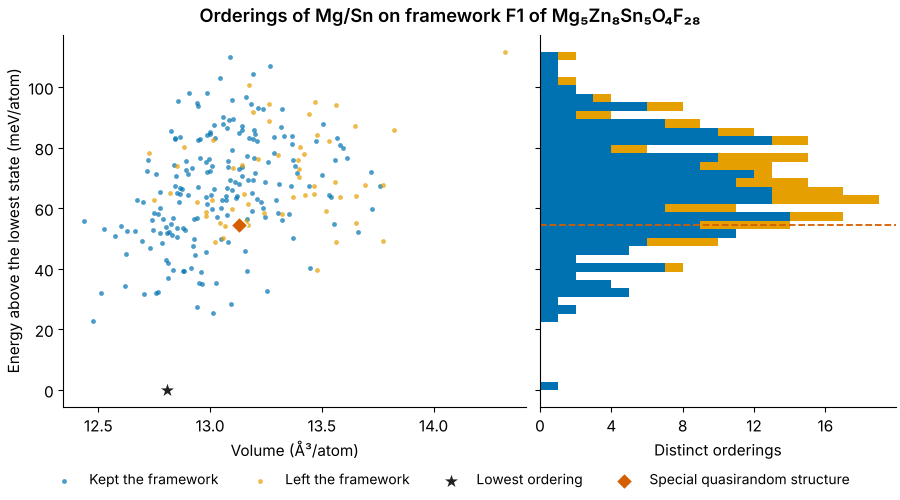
The 252 distinct orderings of Mg/Sn in the 50-atom cell of framework F1 lie from 0.0 to +111.7 meV/atom once relaxed. The special quasirandom structure lies at +54.5. The mean over all arrangements is +66.7. In 56 the atoms left the framework.
